# Infrared spectrum and reflectivity: NaLi6Cr8CuO28, polymorph S64

The nominal charges in NaLi6Cr8CuO28 are Na +1, Li +1, Cr +6, Cu +1 and O -2.

## The lines

A vibration absorbs infrared light if it moves charge. Its dipole p is the sum over the atoms of the Born charge times the mass-weighted eigenvector over the root of the mass. The modes are from r²SCAN+rVV10 and the Born charges from r²SCAN, both in our DFT code. A line's strength, averaged over directions, is 974.88 |p|² in km/mol of cells, with p in e/√amu. For the strongest, at 781 cm⁻¹ (A), that is 974.88 × 7.44510 = 7258.1 km/mol, and the cell holds one formula unit.

| cm⁻¹ | µm | Symmetry | Strength (km/mol per formula unit) | Share of all (%) | Share along x, y, z (%) | Kinetic energy and motion |
| --- | --- | --- | --- | --- | --- | --- |
| 40.6 | 246.2 | A | 2.66 | 0.0 | 12 40 48 | O 58%, Cr 31% |
| 42.9 | 232.9 | A | 4.85 | 0.0 | 28 0 72 | O 63%, Cr 31% |
| 53.6 | 186.7 | A | 0.627 | 0.0 | 8 92 0 | O 61%, Cr 32% |
| 55.9 | 178.8 | A | 0.209 | 0.0 | 50 38 12 | O 67%, Cr 28% |
| 58.2 | 171.9 | A | 1.48 | 0.0 | 12 0 88 | O 74%, Cr 20%; bends Cr₂O₇ groups |
| 60.9 | 164.2 | A | 0.182 | 0.0 | 39 16 45 | O 64%, Cr 30% |
| 63.4 | 157.7 | A | 0.605 | 0.0 | 63 36 0 | O 54%, Cr 38%; shifts Cr₂O₇ groups |
| 66.4 | 150.5 | A | 0.157 | 0.0 | 3 34 63 | O 70%, Cr 28% |
| 67.4 | 148.4 | A | 0.821 | 0.0 | 74 26 0 | O 68%, Cr 26% |
| 77.1 | 129.7 | A | 1.98 | 0.0 | 83 3 14 | O 74%, Cr 22% |
| 82.7 | 121.0 | A | 5.23 | 0.0 | 31 14 55 | O 84%; bends Cr₂O₇ groups |
| 89.4 | 111.8 | A | 1.54 | 0.0 | 4 5 91 | O 83%; bends Cr₂O₇ groups |
| 97.7 | 102.4 | A | 1.14 | 0.0 | 52 30 19 | O 56%, Cr 31% |
| 101.2 | 98.9 | A | 1.23 | 0.0 | 19 2 79 | O 69%, Cr 24% |
| 108.1 | 92.5 | A | 2.74 | 0.0 | 15 0 84 | O 52%, Cu 22%, Cr 20% |
| 109.9 | 91.0 | A | 1.46 | 0.0 | 45 3 52 | O 71%, Cr 17% |
| 115.0 | 87.0 | A | 0.612 | 0.0 | 2 4 94 | O 68%, Cr 19% |
| 115.4 | 86.7 | A | 5.86 | 0.0 | 55 37 8 | O 57%, Cr 27% |
| 118.9 | 84.1 | A | 9.32 | 0.0 | 27 0 73 | O 69%; turns Cr₂O₇ groups |
| 125.5 | 79.7 | A | 2.99 | 0.0 | 8 0 92 | O 63%, Cr 20%, Cu 15%; turns Cr₂O₇ groups |
| 128.1 | 78.1 | A | 6.20 | 0.0 | 20 56 25 | O 65%, Cr 28% |
| 131.9 | 75.8 | A | 15.4 | 0.0 | 41 35 25 | O 52%, Na 23%, Cr 20% |
| 134.9 | 74.1 | A | 5.37 | 0.0 | 44 56 0 | O 71%, Cr 20%; turns Cr₂O₇ groups |
| 136.1 | 73.5 | A | 10.0 | 0.0 | 0 52 47 | O 56%, Cr 20% |
| 141.4 | 70.7 | A | 12.2 | 0.0 | 3 59 38 | O 64%, Cr 20% |
| 141.9 | 70.4 | A | 16.2 | 0.1 | 19 31 50 | O 62%, Cr 19% |
| 143.8 | 69.5 | A | 8.12 | 0.0 | 94 4 2 | O 60%, Cr 30% |
| 151.2 | 66.2 | A | 7.95 | 0.0 | 5 47 49 | O 62%, Cr 25% |
| 154.8 | 64.6 | A | 4.36 | 0.0 | 24 57 19 | O 74%, Cr 16%; bends Cr₂O₇ groups |
| 159.2 | 62.8 | A | 6.06 | 0.0 | 0 96 4 | O 70%, Cr 19% |
| 160.7 | 62.2 | A | 13.4 | 0.0 | 8 91 1 | O 73%, Cr 20% |
| 176.4 | 56.7 | A | 14.8 | 0.0 | 41 58 1 | O 62%, Cr 22% |
| 178.2 | 56.1 | A | 16.7 | 0.1 | 33 55 12 | O 66%, Cr 20% |
| 179.8 | 55.6 | A | 9.40 | 0.0 | 54 11 35 | O 69% |
| 200.0 | 50.0 | A | 8.69 | 0.0 | 17 53 30 | O 53%, Cr 29% |
| 214.0 | 46.7 | A | 20.2 | 0.1 | 36 9 55 | O 57%, Cr 18%; bends Cr₂O₇ groups |
| 219.0 | 45.7 | A | 34.5 | 0.1 | 6 8 86 | O 53%, Li 19%, Cr 16% |
| 222.5 | 45.0 | A | 99.4 | 0.3 | 2 2 95 | O 51%, Cr 15% |
| 228.8 | 43.7 | A | 1.68 | 0.0 | 19 4 77 | O 77%, Cr 16%; bends Cr₂O₇ groups |
| 233.2 | 42.9 | A | 123 | 0.4 | 17 29 54 | O 66%, Li 22%; bends Cr₂O₇ groups |
| 236.5 | 42.3 | A | 93.4 | 0.3 | 24 23 53 | O 62%, Li 22%; bends Cr₂O₇ groups |
| 238.8 | 41.9 | A | 92.5 | 0.3 | 52 21 26 | O 69%; bends Cr₂O₇ groups |
| 244.2 | 40.9 | A | 41.4 | 0.1 | 91 1 8 | O 68%, Cr 18%; bends Cr₂O₇ groups |
| 245.2 | 40.8 | A | 93.5 | 0.3 | 0 35 64 | O 44%, Li 31% |
| 248.3 | 40.3 | A | 34.3 | 0.1 | 62 36 1 | O 61%, Li 17%; bends Cr₂O₇ groups |
| 258.2 | 38.7 | A | 47.6 | 0.2 | 0 30 70 | O 59%, Li 25%, Cr 15%; bends Cr₂O₇ groups |
| 259.7 | 38.5 | A | 32.5 | 0.1 | 5 54 42 | O 56%, Li 27% |
| 267.0 | 37.4 | A | 526 | 1.7 | 1 5 94 | O 53%, Li 40% |
| 275.7 | 36.3 | A | 344 | 1.1 | 13 21 66 | O 41%, Li 40% |
| 279.2 | 35.8 | A | 32.8 | 0.1 | 67 2 32 | O 58%, Li 21%; bends Cr₂O₇ groups |
| 281.0 | 35.6 | A | 103 | 0.3 | 2 13 85 | O 50%, Li 28% |
| 284.6 | 35.1 | A | 1.87 | 0.0 | 51 49 0 | Li 45%, O 32% |
| 289.5 | 34.5 | A | 45.3 | 0.1 | 24 43 32 | Li 43%, O 43% |
| 299.1 | 33.4 | A | 35.3 | 0.1 | 1 99 0 | Li 62%, O 27% |
| 304.4 | 32.9 | A | 76.2 | 0.2 | 14 86 1 | Li 51%, O 27%, Na 16% |
| 307.9 | 32.5 | A | 920 | 2.9 | 1 55 44 | Li 67%, O 27% |
| 314.2 | 31.8 | A | 129 | 0.4 | 8 84 8 | Li 53%, O 28% |
| 324.9 | 30.8 | A | 321 | 1.0 | 29 1 70 | O 58%, Li 37%; bends Cr₂O₇ groups |
| 330.8 | 30.2 | A | 115 | 0.4 | 7 8 85 | O 47%, Li 44% |
| 335.0 | 29.8 | A | 31.2 | 0.1 | 58 41 1 | O 80%; bends Cr₂O₇ groups |
| 335.6 | 29.8 | A | 86.2 | 0.3 | 3 1 96 | O 86%; bends Cr₂O₇ groups |
| 339.7 | 29.4 | A | 90.0 | 0.3 | 40 2 57 | O 62%, Li 25%; bends Cr₂O₇ groups |
| 341.3 | 29.3 | A | 38.1 | 0.1 | 43 38 19 | O 67%, Li 25%; bends Cr₂O₇ groups |
| 341.9 | 29.2 | A | 162 | 0.5 | 72 22 6 | O 61%, Li 25%; bends Cr₂O₇ groups |
| 346.6 | 28.9 | A | 65.4 | 0.2 | 2 29 69 | O 58%, Li 33%; bends Cr₂O₇ groups |
| 351.8 | 28.4 | A | 21.7 | 0.1 | 5 91 4 | O 56%, Li 35%; bends Cr₂O₇ groups |
| 354.1 | 28.2 | A | 594 | 1.9 | 14 0 86 | O 51%, Li 41%; bends Cr₂O₇ groups |
| 360.5 | 27.7 | A | 44.6 | 0.1 | 15 84 1 | O 55%, Li 30%; bends Cr₂O₇ groups |
| 363.3 | 27.5 | A | 98.8 | 0.3 | 10 0 90 | O 67%, Li 23%; bends Cr₂O₇ groups |
| 364.3 | 27.4 | A | 48.3 | 0.2 | 13 68 20 | O 61%, Li 27%; bends Cr₂O₇ groups |
| 368.3 | 27.2 | A | 13.5 | 0.0 | 59 1 40 | O 64%, Li 27%; bends Cr₂O₇ groups |
| 371.1 | 26.9 | A | 6.59 | 0.0 | 4 1 95 | O 78%; bends Cr₂O₇ groups |
| 374.6 | 26.7 | A | 17.5 | 0.1 | 26 72 2 | O 67%, Li 18%, Cr 15%; bends Cr₂O₇ groups |
| 376.2 | 26.6 | A | 83.8 | 0.3 | 1 98 0 | O 53%, Li 39%; bends Cr₂O₇ groups |
| 378.6 | 26.4 | A | 16.0 | 0.1 | 6 10 84 | O 76%; bends Cr₂O₇ groups |
| 382.2 | 26.2 | A | 108 | 0.3 | 17 25 58 | O 64%, Li 27%; bends Cr₂O₇ groups |
| 383.0 | 26.1 | A | 262 | 0.8 | 4 84 13 | O 50%, Li 41%; bends Cr₂O₇ groups |
| 385.3 | 26.0 | A | 191 | 0.6 | 56 27 17 | O 69%, Li 18%; bends Cr₂O₇ groups |
| 386.3 | 25.9 | A | 13.9 | 0.0 | 0 1 99 | O 71%, Li 19%; bends Cr₂O₇ groups |
| 388.7 | 25.7 | A | 84.7 | 0.3 | 29 13 58 | O 56%, Li 32%; bends Cr₂O₇ groups |
| 389.1 | 25.7 | A | 31.9 | 0.1 | 34 53 13 | O 68%, Li 19%; bends Cr₂O₇ groups |
| 392.8 | 25.5 | A | 180 | 0.6 | 46 32 22 | O 69%, Li 17%; bends Cr₂O₇ groups |
| 397.6 | 25.2 | A | 60.0 | 0.2 | 14 49 38 | O 71%, Li 16%; bends Cr₂O₇ groups |
| 398.2 | 25.1 | A | 31.3 | 0.1 | 96 1 4 | O 74%; bends Cr₂O₇ groups |
| 400.3 | 25.0 | A | 84.3 | 0.3 | 1 2 97 | O 68%, Li 23%; bends Cr₂O₇ groups |
| 402.4 | 24.8 | A | 269 | 0.9 | 91 4 5 | O 62%, Li 25%; bends Cr₂O₇ groups |
| 406.0 | 24.6 | A | 194 | 0.6 | 98 1 1 | O 75%; bends Cr₂O₇ groups |
| 408.0 | 24.5 | A | 205 | 0.6 | 62 33 5 | O 57%, Li 33%; bends Cr₂O₇ groups |
| 414.7 | 24.1 | A | 195 | 0.6 | 60 5 35 | O 62%, Li 25%; bends Cr₂O₇ groups |
| 417.6 | 23.9 | A | 117 | 0.4 | 3 51 46 | O 63%, Li 26%; bends Cr₂O₇ groups |
| 422.1 | 23.7 | A | 49.4 | 0.2 | 49 4 46 | O 60%, Li 33%; bends Cr₂O₇ groups |
| 425.6 | 23.5 | A | 2.38 | 0.0 | 28 65 7 | O 62%, Li 28%; bends Cr₂O₇ groups |
| 427.9 | 23.4 | A | 25.3 | 0.1 | 95 0 5 | O 75%; bends Cr₂O₇ groups |
| 434.2 | 23.0 | A | 266 | 0.8 | 20 20 59 | O 66%, Li 24%; bends Cr₂O₇ groups |
| 436.5 | 22.9 | A | 37.7 | 0.1 | 76 2 22 | O 53%, Li 39%; bends Cr₂O₇ groups |
| 439.2 | 22.8 | A | 22.6 | 0.1 | 47 51 1 | O 57%, Li 37%; bends Cr₂O₇ groups |
| 448.1 | 22.3 | A | 451 | 1.4 | 5 95 0 | O 48%, Li 46% |
| 531.3 | 18.8 | A | 47.1 | 0.1 | 29 3 68 | Cr 56%, O 41%; stretches Cr–O symmetrically |
| 546.5 | 18.3 | A | 60.4 | 0.2 | 13 80 7 | Cr 53%, O 44%; stretches Cr–O symmetrically |
| 561.2 | 17.8 | A | 45.0 | 0.1 | 0 45 55 | O 50%, Cr 49%; stretches Cr–O symmetrically |
| 573.2 | 17.4 | A | 44.6 | 0.1 | 45 29 27 | O 55%, Cr 44%; stretches Cr–O symmetrically |
| 780.7 | 12.8 | A | 7258 | 23.0 | 95 1 4 | O 79%, Cr 21%; stretches Cr–O out of phase |
| 807.2 | 12.4 | A | 3746 | 11.9 | 99 1 0 | O 78%, Cr 21%; stretches Cr–O out of phase |
| 827.4 | 12.1 | A | 511 | 1.6 | 81 7 12 | O 78%, Cr 21%; stretches Cr–O out of phase |
| 836.1 | 12.0 | A | 249 | 0.8 | 51 10 40 | O 78%, Cr 21%; stretches Cr–O out of phase |
| 880.1 | 11.4 | A | 88.3 | 0.3 | 17 63 20 | O 80%, Cr 20%; stretches Cr–O |
| 898.5 | 11.1 | A | 242 | 0.8 | 16 0 84 | O 79%, Cr 21%; stretches Cr–O |
| 923.1 | 10.8 | A | 137 | 0.4 | 30 34 36 | O 86%; stretches Cr–O |
| 924.8 | 10.8 | A | 56.9 | 0.2 | 2 75 23 | O 89%; stretches Cr–O |
| 937.0 | 10.7 | A | 308 | 1.0 | 0 76 23 | O 80%, Cr 19%; stretches Cr–O |
| 939.0 | 10.6 | A | 690 | 2.2 | 9 71 21 | O 79%, Cr 21%; stretches Cr–O |
| 946.9 | 10.6 | A | 1143 | 3.6 | 13 5 81 | O 78%, Cr 21%; stretches Cr–O |
| 951.9 | 10.5 | A | 426 | 1.4 | 1 43 56 | O 72%, Cr 28%; stretches Cr–O |
| 959.9 | 10.4 | A | 813 | 2.6 | 9 53 38 | O 78%, Cr 22%; stretches Cr–O |
| 964.7 | 10.4 | A | 988 | 3.1 | 0 3 97 | O 77%, Cr 23%; stretches Cr–O |
| 967.0 | 10.3 | A | 366 | 1.2 | 21 33 46 | O 72%, Cr 28%; stretches Cr–O out of phase |
| 972.7 | 10.3 | A | 646 | 2.0 | 11 77 11 | O 82%, Cr 18%; stretches Cr–O |
| 975.4 | 10.3 | A | 1929 | 6.1 | 1 10 89 | O 74%, Cr 25%; stretches Cr–O |
| 980.0 | 10.2 | A | 12.4 | 0.0 | 0 0 99 | O 84%, Cr 16%; stretches Cr–O |
| 987.7 | 10.1 | A | 18.2 | 0.1 | 55 11 34 | O 70%, Cr 29%; stretches Cr–O out of phase |
| 990.4 | 10.1 | A | 687 | 2.2 | 3 96 1 | O 75%, Cr 25%; stretches Cr–O |
| 995.7 | 10.0 | A | 785 | 2.5 | 0 97 3 | O 73%, Cr 27%; stretches Cr–O out of phase |
| 1001.7 | 10.0 | A | 1215 | 3.9 | 0 97 3 | O 72%, Cr 28%; stretches Cr–O out of phase |
| 1006.4 | 9.9 | A | 32.2 | 0.1 | 28 65 7 | O 71%, Cr 29%; stretches Cr–O out of phase |
| 1008.3 | 9.9 | A | 441 | 1.4 | 45 1 54 | O 71%, Cr 29%; stretches Cr–O out of phase |
| 1014.6 | 9.9 | A | 520 | 1.6 | 9 40 51 | O 71%, Cr 29%; stretches Cr–O out of phase |
| 1034.9 | 9.7 | A | 110 | 0.3 | 28 72 0 | O 71%, Cr 29%; stretches Cr–O out of phase |
| 1045.4 | 9.6 | A | 42.1 | 0.1 | 6 75 19 | O 69%, Cr 31%; stretches Cr–O out of phase |
| 1050.1 | 9.5 | A | 9.91 | 0.0 | 1 70 29 | O 70%, Cr 30%; stretches Cr–O out of phase |

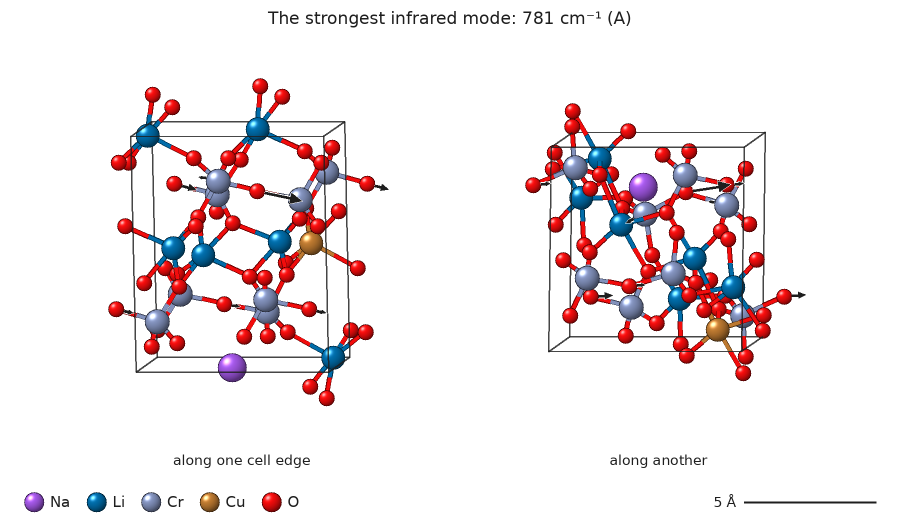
The strongest infrared mode of polymorph S64 of NaLi6Cr8CuO28, at 781 cm⁻¹ (A). Its kinetic energy and motion: O 79%, Cr 21%; stretches Cr–O out of phase. The arrows give the atoms' displacements, much enlarged and seen along two edges of the cell. Those under 15% of the largest are left out.

## The spectrum

A line's oscillator tensor is S(αβ) = 4π(e²/4πε₀) p(α) p(β)/V, with e²/4πε₀ = 14.400 eV Å and V = 562.26 Å³, times 521.47² to put it in cm⁻². With ε∞, from the permittivity's run, in the last row:

| cm⁻¹ | S xx | yy | zz | yz | xz | xy |
| --- | --- | --- | --- | --- | --- | --- |
| 40.6 | 28 | 96 | 116 | -105 | 57 | -52 |
| 42.9 | 123 | 1 | 312 | 18 | 196 | 11 |
| 53.6 | 5 | 52 | 0 | -2 | 1 | -15 |
| 55.9 | 9 | 7 | 2 | -4 | 5 | -8 |
| 58.2 | 15 | 0 | 117 | 4 | 42 | 1 |
| 60.9 | 6 | 3 | 7 | 4 | 7 | 4 |
| 63.4 | 34 | 20 | 0 | 2 | 3 | 26 |
| 66.4 | 0 | 5 | 9 | 6 | -2 | -1 |
| 67.4 | 55 | 19 | 0 | -1 | -2 | 32 |
| 77.1 | 147 | 6 | 25 | -12 | 61 | -29 |
| 82.7 | 144 | 68 | 258 | 132 | 193 | 99 |
| 89.4 | 6 | 7 | 125 | -29 | 28 | -6 |
| 97.7 | 53 | 30 | 19 | -24 | 32 | -40 |
| 101.2 | 20 | 2 | 87 | 15 | 42 | 7 |
| 108.1 | 38 | 1 | 207 | 15 | -89 | -6 |
| 109.9 | 59 | 4 | 68 | -15 | 63 | -14 |
| 115.0 | 1 | 2 | 52 | 10 | 8 | 2 |
| 115.4 | 287 | 197 | 42 | -91 | 109 | -238 |
| 118.9 | 228 | 0 | 608 | -17 | 373 | -10 |
| 125.5 | 20 | 0 | 247 | -8 | 71 | -2 |
| 128.1 | 109 | 309 | 138 | -207 | 123 | -184 |
| 131.9 | 561 | 480 | 341 | 405 | 437 | 519 |
| 134.9 | 210 | 272 | 1 | -13 | -11 | 239 |
| 136.1 | 1 | 472 | 427 | -449 | 20 | -21 |
| 141.4 | 36 | 644 | 417 | -518 | 122 | -152 |
| 141.9 | 281 | 452 | 723 | 572 | 451 | 356 |
| 143.8 | 684 | 30 | 15 | -21 | 102 | -143 |
| 151.2 | 33 | 335 | 346 | 340 | 107 | 105 |
| 154.8 | 92 | 224 | 76 | -130 | 83 | -143 |
| 159.2 | 1 | 520 | 23 | -108 | -5 | 26 |
| 160.7 | 98 | 1102 | 6 | 84 | 25 | 328 |
| 176.4 | 549 | 768 | 9 | 83 | 70 | 649 |
| 178.2 | 489 | 824 | 184 | -389 | 300 | -635 |
| 179.8 | 455 | 93 | 296 | -166 | 367 | -206 |
| 200.0 | 132 | 413 | 234 | -311 | -176 | 234 |
| 214.0 | 658 | 168 | 992 | -408 | -808 | 332 |
| 219.0 | 177 | 262 | 2662 | 835 | -686 | -215 |
| 222.5 | 207 | 204 | 8515 | 1319 | -1328 | -206 |
| 228.8 | 29 | 6 | 116 | -26 | -58 | 13 |
| 233.2 | 1915 | 3158 | 5976 | 4344 | -3383 | -2459 |
| 236.5 | 2017 | 1944 | 4421 | 2932 | -2986 | -1980 |
| 238.8 | 4324 | 1785 | 2198 | 1981 | -3083 | -2778 |
| 244.2 | 3398 | 22 | 294 | 80 | -1000 | -271 |
| 245.2 | 28 | 2961 | 5403 | 4000 | 387 | 287 |
| 248.3 | 1926 | 1124 | 32 | -191 | -250 | 1471 |
| 258.2 | 12 | 1271 | 2988 | 1949 | -186 | -121 |
| 259.7 | 132 | 1568 | 1213 | -1379 | -401 | 456 |
| 267.0 | 537 | 2502 | 44209 | 10518 | 4873 | 1159 |
| 275.7 | 4038 | 6616 | 20264 | 11579 | -9045 | -5169 |
| 279.2 | 1963 | 50 | 934 | 217 | -1354 | -314 |
| 281.0 | 187 | 1155 | 7884 | -3018 | -1213 | 464 |
| 284.6 | 85 | 83 | 0 | -2 | -2 | 84 |
| 289.5 | 990 | 1759 | 1319 | -1523 | -1143 | 1319 |
| 299.1 | 31 | 3133 | 1 | 67 | 7 | 311 |
| 304.4 | 927 | 5857 | 59 | 587 | -233 | -2330 |
| 307.9 | 907 | 45485 | 36204 | -40580 | -5730 | 6423 |
| 314.2 | 904 | 9747 | 917 | 2990 | 910 | 2968 |
| 324.9 | 8378 | 228 | 20254 | -2150 | 13026 | -1383 |
| 330.8 | 761 | 793 | 8813 | 2644 | 2590 | 777 |
| 335.0 | 1615 | 1155 | 31 | 188 | -223 | -1366 |
| 335.6 | 271 | 68 | 7398 | -710 | 1415 | -136 |
| 339.7 | 3251 | 189 | 4641 | 935 | 3884 | 783 |
| 341.3 | 1480 | 1304 | 634 | 909 | 969 | 1389 |
| 341.9 | 10511 | 3170 | 837 | -1629 | 2966 | -5773 |
| 346.6 | 113 | 1699 | 4057 | 2625 | -678 | -439 |
| 351.8 | 97 | 1776 | 75 | 364 | -85 | -416 |
| 354.1 | 7557 | 23 | 45737 | -1017 | -18591 | 414 |
| 360.5 | 614 | 3352 | 39 | 363 | 155 | 1435 |
| 363.3 | 884 | 2 | 7980 | 118 | -2655 | -39 |
| 364.3 | 546 | 2942 | 851 | -1582 | 682 | -1268 |
| 368.3 | 715 | 7 | 486 | 60 | 589 | 72 |
| 371.1 | 23 | 8 | 561 | 65 | -114 | -13 |
| 374.6 | 411 | 1131 | 28 | 179 | -108 | -682 |
| 376.2 | 109 | 7392 | 21 | 393 | 48 | 897 |
| 378.6 | 88 | 144 | 1207 | 417 | 326 | 113 |
| 382.2 | 1637 | 2432 | 5598 | -3690 | -3027 | 1995 |
| 383.0 | 868 | 19677 | 2979 | -7657 | 1608 | -4132 |
| 385.3 | 9617 | 4609 | 2909 | -3662 | 5289 | -6658 |
| 386.3 | 0 | 9 | 1240 | 106 | -2 | 0 |
| 388.7 | 2212 | 995 | 4395 | 2091 | 3118 | 1483 |
| 389.1 | 986 | 1512 | 365 | -743 | 600 | -1221 |
| 392.8 | 7433 | 5153 | 3569 | 4288 | 5151 | 6189 |
| 397.6 | 728 | 2628 | 2033 | -2311 | 1216 | -1383 |
| 398.2 | 2682 | 16 | 109 | -42 | -540 | 210 |
| 400.3 | 96 | 114 | 7358 | 916 | 839 | 104 |
| 402.4 | 21895 | 1042 | 1170 | 1104 | 5061 | 4777 |
| 406.0 | 17093 | 229 | 118 | 164 | -1418 | -1979 |
| 408.0 | 11431 | 6001 | 933 | 2366 | 3266 | 8282 |
| 414.7 | 10431 | 944 | 6152 | -2410 | -8011 | 3138 |
| 417.6 | 309 | 5397 | 4824 | 5102 | 1222 | 1292 |
| 422.1 | 2184 | 193 | 2060 | 630 | -2121 | -649 |
| 425.6 | 60 | 139 | 16 | -47 | -31 | 91 |
| 427.9 | 2155 | 6 | 106 | -26 | -479 | 116 |
| 434.2 | 4844 | 4860 | 14219 | 8313 | -8299 | -4852 |
| 436.5 | 2569 | 77 | 734 | -238 | -1373 | 445 |
| 439.2 | 961 | 1045 | 26 | 165 | -159 | -1002 |
| 448.1 | 1971 | 38517 | 31 | 1085 | 246 | 8714 |
| 531.3 | 1227 | 116 | 2885 | 577 | 1882 | 377 |
| 546.5 | 722 | 4341 | 357 | -1246 | -508 | 1771 |
| 561.2 | 6 | 1816 | 2220 | -2008 | -112 | 102 |
| 573.2 | 1794 | 1141 | 1067 | 1103 | 1383 | 1430 |
| 780.7 | 619191 | 6139 | 26227 | 12689 | 127435 | 61655 |
| 807.2 | 333603 | 2109 | 558 | -1084 | 13638 | -26526 |
| 827.4 | 37218 | 3169 | 5475 | -4165 | -14275 | 10860 |
| 836.1 | 11305 | 2187 | 8839 | -4397 | 9996 | -4973 |
| 880.1 | 1386 | 4980 | 1559 | -2787 | -1470 | 2627 |
| 898.5 | 3479 | 2 | 18251 | -194 | 7968 | -85 |
| 923.1 | 3752 | 4137 | 4436 | 4284 | -4080 | -3940 |
| 924.8 | 96 | 3832 | 1184 | -2130 | 337 | -606 |
| 937.0 | 41 | 21129 | 6476 | 11697 | -512 | -926 |
| 939.0 | 5301 | 43770 | 12910 | 23772 | -8272 | -15232 |
| 946.9 | 13802 | 5225 | 83620 | -20903 | -33972 | 8492 |
| 951.9 | 473 | 16300 | 21449 | -18698 | 3184 | -2776 |
| 959.9 | 6836 | 38336 | 27816 | 32655 | 13790 | 16189 |
| 964.7 | 48 | 2585 | 86076 | -14916 | -2029 | 352 |
| 967.0 | 7060 | 10830 | 14989 | 12741 | -10287 | -8744 |
| 972.7 | 6458 | 44950 | 6619 | -17249 | -6538 | 17038 |
| 975.4 | 1004 | 18155 | 153967 | -52871 | 12432 | -4269 |
| 980.0 | 5 | 2 | 1109 | 42 | 73 | 3 |
| 987.7 | 891 | 186 | 555 | 322 | 703 | 408 |
| 990.4 | 1795 | 59099 | 803 | 6888 | -1201 | -10301 |
| 995.7 | 97 | 67987 | 2350 | 12640 | -478 | -2571 |
| 1001.7 | 18 | 106083 | 2948 | 17685 | 231 | 1385 |
| 1006.4 | 803 | 1880 | 209 | -626 | -409 | 1229 |
| 1008.3 | 17812 | 240 | 21569 | -2274 | -19601 | 2066 |
| 1014.6 | 4026 | 18704 | 23967 | 21172 | -9823 | -8677 |
| 1034.9 | 2709 | 7139 | 0 | 21 | 13 | 4398 |
| 1045.4 | 210 | 2842 | 730 | 1441 | -392 | -773 |
| 1050.1 | 11 | 621 | 258 | -400 | -52 | 81 |
| ε∞ | 4.387 | 4.083 | 4.210 | 0.091 | -0.048 | 0.275 |

Each line is a damped oscillator, which adds S/(ω₀² − ω² − iγω) to ε∞. A harmonic calculation gives no γ, so for drawing and tabulating the curves it is set to 3 cm⁻¹ plus 2% of ω₀, which is a setting and not a result. The peaks' heights rest on that, and their areas don't. With the complex index N = √ε, the reflectivity at normal incidence is |(N − 1)/(N + 1)|² and the absorption coefficient is 4πω Im N, with ω in cm⁻¹. Where a line is strong enough for its longitudinal frequency to lie well above it compared with the damping, the real part of the permittivity along its polarisation is negative over much of the range between the two, so light of that polarisation is strongly reflected there (a reststrahlen band), with a peak reflectivity that depends on the assumed damping. The permittivity has off-diagonal entries, which mix the polarisations, so these curves from its diagonal are approximate.

| cm⁻¹ | ε xx (real, imaginary) | ε yy (real, imaginary) | ε zz (real, imaginary) | Reflectivity along x, y, z (%) | Mean absorption (cm⁻¹) |
| --- | --- | --- | --- | --- | --- |
| 15 | 7.81, 0.01 | 6.90, 0.01 | 8.75, 0.02 | 22.4 20.1 24.5 | 0.377 |
| 30 | 7.91, 0.03 | 6.99, 0.03 | 9.01, 0.08 | 22.6 20.4 25.0 | 3.12 |
| 45 | 7.41, 0.39 | 6.74, 0.13 | 7.50, 1.01 | 21.4 19.7 21.9 | 53.0 |
| 60 | 7.83, 0.16 | 6.88, 0.09 | 8.25, 0.37 | 22.4 20.1 23.4 | 27.6 |
| 75 | 8.03, 0.31 | 6.99, 0.07 | 8.85, 0.17 | 22.9 20.4 24.7 | 30.1 |
| 90 | 7.74, 0.12 | 7.07, 0.08 | 8.64, 0.43 | 22.2 20.6 24.3 | 41.1 |
| 105 | 8.07, 0.17 | 7.34, 0.10 | 9.22, 0.38 | 23.0 21.2 25.5 | 48.4 |
| 120 | 7.81, 0.56 | 7.61, 0.27 | 8.92, 1.10 | 22.4 21.9 25.1 | 167 |
| 135 | 7.70, 0.84 | 7.56, 1.56 | 9.26, 1.11 | 22.3 22.4 25.7 | 348 |
| 150 | 7.43, 0.36 | 7.19, 0.81 | 8.84, 0.68 | 21.5 21.1 24.8 | 208 |
| 165 | 7.96, 0.21 | 6.43, 0.73 | 9.49, 0.25 | 22.7 19.0 26.0 | 153 |
| 180 | 7.59, 1.01 | 6.39, 1.07 | 10.18, 0.63 | 22.1 19.2 27.4 | 371 |
| 195 | 8.20, 0.21 | 7.41, 0.31 | 11.42, 0.49 | 23.3 21.4 29.5 | 135 |
| 210 | 8.90, 0.43 | 8.02, 0.36 | 13.80, 1.43 | 24.8 22.9 33.3 | 289 |
| 225 | 9.58, 0.83 | 9.11, 0.89 | 10.85, 5.49 | 26.3 25.4 32.0 | 1028 |
| 240 | 7.76, 4.14 | 7.70, 2.85 | 10.32, 5.45 | 26.0 24.0 31.3 | 2057 |
| 255 | 6.77, 0.93 | 8.23, 1.70 | 15.33, 4.72 | 20.0 24.0 36.5 | 1141 |
| 270 | 8.53, 1.23 | 8.90, 2.53 | 3.54, 17.52 | 24.3 26.0 48.5 | 3742 |
| 285 | 7.24, 1.13 | 8.96, 2.26 | 0.73, 5.52 | 21.3 25.8 29.9 | 2554 |
| 300 | 8.51, 0.77 | 14.08, 7.03 | 9.70, 4.74 | 24.1 36.9 29.6 | 2239 |
| 315 | 9.43, 1.39 | -2.75, 8.69 | 2.79, 6.42 | 26.2 47.9 28.8 | 5426 |
| 330 | 8.81, 2.83 | 2.63, 2.00 | 3.21, 8.60 | 26.1 11.1 34.3 | 3841 |
| 345 | 6.41, 4.12 | 3.92, 2.48 | 5.19, 6.83 | 23.9 15.3 29.2 | 3869 |
| 360 | 6.89, 2.25 | 5.57, 2.57 | -3.39, 8.15 | 21.6 19.2 49.8 | 5166 |
| 375 | 9.44, 2.06 | 7.23, 4.85 | 0.69, 3.12 | 26.6 26.4 20.2 | 3631 |
| 390 | 9.37, 5.69 | 1.27, 5.08 | 0.31, 4.42 | 30.5 26.7 27.7 | 6104 |
| 405 | 5.07, 11.39 | 2.62, 2.74 | 0.16, 2.95 | 38.9 14.5 22.6 | 6566 |
| 420 | 1.08, 3.72 | 2.67, 2.20 | 0.40, 2.92 | 21.5 12.0 20.9 | 5175 |
| 435 | 2.69, 2.56 | 4.53, 2.72 | 0.14, 3.44 | 13.7 17.3 24.8 | 4760 |
| 450 | 3.23, 0.97 | 0.09, 6.88 | 0.54, 0.64 | 9.2 35.7 5.1 | 4703 |
| 465 | 4.26, 0.36 | 0.53, 0.98 | 1.57, 0.29 | 12.2 7.7 1.6 | 1441 |
| 480 | 4.94, 0.23 | 1.86, 0.37 | 2.19, 0.19 | 14.4 2.8 3.8 | 501 |
| 495 | 5.43, 0.19 | 2.55, 0.21 | 2.64, 0.15 | 16.0 5.4 5.7 | 318 |
| 510 | 5.82, 0.18 | 3.00, 0.16 | 3.02, 0.15 | 17.2 7.2 7.3 | 271 |
| 525 | 6.20, 0.25 | 3.38, 0.17 | 3.38, 0.32 | 18.2 8.8 8.8 | 408 |
| 540 | 6.35, 0.27 | 3.74, 0.42 | 3.26, 0.29 | 18.7 10.3 8.3 | 545 |
| 555 | 6.61, 0.23 | 3.42, 0.45 | 3.55, 0.29 | 19.4 9.1 9.5 | 563 |
| 570 | 6.93, 0.35 | 3.48, 0.31 | 3.50, 0.30 | 20.2 9.2 9.3 | 547 |
| 585 | 7.06, 0.23 | 3.61, 0.13 | 3.63, 0.13 | 20.6 9.6 9.7 | 271 |
| 600 | 7.43, 0.21 | 3.80, 0.08 | 3.83, 0.08 | 21.5 10.4 10.5 | 196 |
| 615 | 7.80, 0.22 | 3.95, 0.06 | 3.99, 0.07 | 22.3 10.9 11.1 | 188 |
| 630 | 8.20, 0.26 | 4.07, 0.06 | 4.13, 0.07 | 23.3 11.4 11.6 | 197 |
| 645 | 8.66, 0.30 | 4.18, 0.05 | 4.27, 0.06 | 24.3 11.8 12.1 | 217 |
| 660 | 9.21, 0.37 | 4.28, 0.05 | 4.40, 0.07 | 25.5 12.1 12.5 | 248 |
| 675 | 9.89, 0.47 | 4.38, 0.05 | 4.53, 0.07 | 26.8 12.5 13.0 | 295 |
| 690 | 10.75, 0.62 | 4.48, 0.06 | 4.66, 0.08 | 28.4 12.8 13.5 | 363 |
| 705 | 11.90, 0.86 | 4.58, 0.06 | 4.81, 0.09 | 30.4 13.2 14.0 | 470 |
| 720 | 13.52, 1.28 | 4.69, 0.07 | 4.98, 0.11 | 32.9 13.6 14.5 | 646 |
| 735 | 16.02, 2.12 | 4.81, 0.08 | 5.19, 0.15 | 36.3 14.0 15.2 | 972 |
| 750 | 20.32, 4.25 | 4.96, 0.11 | 5.47, 0.24 | 41.2 14.5 16.1 | 1711 |
| 765 | 28.46, 12.28 | 5.15, 0.20 | 5.91, 0.58 | 49.2 15.1 17.5 | 4129 |
| 780 | 14.93, 44.93 | 5.13, 0.53 | 5.42, 1.93 | 62.5 15.2 17.6 | 14868 |
| 795 | -3.47, 21.12 | 5.09, 0.30 | 4.69, 0.72 | 57.8 14.9 13.9 | 12514 |
| 810 | -12.23, 24.39 | 5.25, 0.34 | 5.26, 0.48 | 67.5 15.5 15.5 | 15691 |
| 825 | -11.91, 9.13 | 5.43, 0.43 | 5.65, 0.81 | 73.1 16.0 16.9 | 13584 |
| 840 | -8.84, 4.21 | 5.43, 0.39 | 5.32, 0.86 | 77.3 16.0 16.0 | 11681 |
| 855 | -5.51, 1.95 | 5.76, 0.31 | 5.75, 0.48 | 78.6 17.0 17.0 | 9124 |
| 870 | -3.30, 1.23 | 6.17, 0.45 | 6.38, 0.56 | 74.3 18.2 18.8 | 7458 |
| 885 | -1.86, 0.96 | 6.40, 0.64 | 7.06, 0.95 | 63.9 18.9 20.8 | 6336 |
| 900 | -0.86, 0.87 | 7.05, 0.72 | 7.25, 1.74 | 44.7 20.7 21.8 | 5577 |
| 915 | 0.00, 0.78 | 8.08, 1.38 | 8.15, 1.75 | 17.4 23.4 23.8 | 4478 |
| 930 | 0.67, 0.96 | 8.89, 3.34 | 9.84, 3.40 | 6.2 26.8 28.4 | 6179 |
| 945 | 0.89, 1.44 | 7.10, 4.89 | 9.56, 8.02 | 8.5 26.4 34.0 | 10744 |
| 960 | 0.82, 1.36 | 6.77, 5.73 | 6.42, 10.52 | 8.2 27.7 37.0 | 13512 |
| 975 | 0.72, 1.12 | 5.49, 6.73 | -0.48, 11.48 | 7.0 29.1 45.4 | 17408 |
| 990 | 1.14, 0.81 | 4.73, 8.97 | -2.54, 4.71 | 3.1 34.3 45.6 | 16548 |
| 1005 | 1.37, 1.16 | -1.80, 8.23 | -0.68, 3.24 | 5.2 44.3 30.5 | 17397 |
| 1020 | 0.96, 0.77 | -2.07, 3.33 | -0.95, 2.18 | 3.2 43.8 33.4 | 14489 |
| 1035 | 1.26, 0.44 | -0.63, 1.67 | -0.03, 0.94 | 1.2 29.5 17.9 | 8620 |
| 1050 | 1.52, 0.25 | 0.20, 0.93 | 0.74, 0.56 | 1.3 12.6 2.7 | 4486 |
| 1065 | 1.77, 0.16 | 0.89, 0.52 | 1.27, 0.36 | 2.1 1.7 0.9 | 2152 |
| 1080 | 1.98, 0.13 | 1.41, 0.34 | 1.65, 0.25 | 2.9 1.2 1.8 | 1287 |
| 1095 | 2.14, 0.10 | 1.77, 0.24 | 1.95, 0.19 | 3.6 2.2 2.8 | 893 |
| 1110 | 2.29, 0.09 | 2.05, 0.18 | 2.18, 0.15 | 4.2 3.2 3.7 | 672 |
| 1125 | 2.41, 0.08 | 2.26, 0.14 | 2.36, 0.12 | 4.7 4.1 4.5 | 531 |
| 1140 | 2.52, 0.07 | 2.43, 0.12 | 2.52, 0.10 | 5.2 4.8 5.2 | 434 |
| 1155 | 2.62, 0.06 | 2.58, 0.10 | 2.65, 0.09 | 5.6 5.4 5.7 | 364 |
| 1170 | 2.71, 0.05 | 2.70, 0.08 | 2.76, 0.07 | 6.0 5.9 6.2 | 312 |
| 1185 | 2.79, 0.05 | 2.80, 0.07 | 2.85, 0.06 | 6.3 6.3 6.6 | 271 |
| 1200 | 2.86, 0.04 | 2.89, 0.06 | 2.94, 0.06 | 6.6 6.7 6.9 | 238 |
| 1215 | 2.93, 0.04 | 2.96, 0.05 | 3.01, 0.05 | 6.9 7.0 7.2 | 212 |

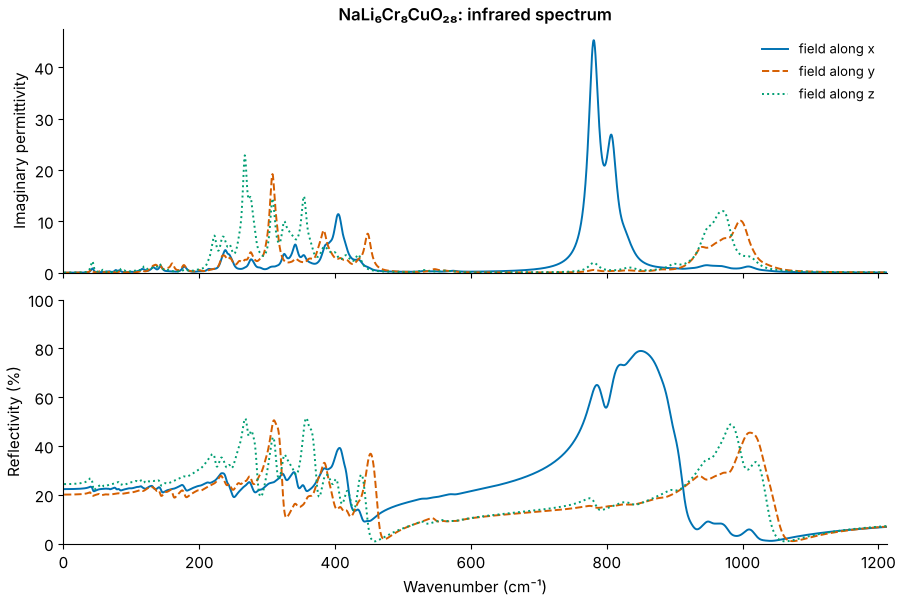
The imaginary permittivity (top) and the reflectivity at normal incidence (bottom) of polymorph S64 of NaLi6Cr8CuO28, for light polarised along each Cartesian axis. Each line has an assumed width of 3 cm⁻¹ plus 2% of its frequency.

Without damping, the widest bands of negative permittivity are 836–897 cm⁻¹ along x; 1015–1032 cm⁻¹ along y; 1015–1038 cm⁻¹ along z. A weak mode's narrow break can end one, so the unbroken band may be wider.

## Error bars

The whole strength is 31533 ± 1038 km/mol per formula unit. Worked out again, it changes by 1037.2 with the Born charges raised by the program's estimate of their error. With the field's response in HSE06 instead it is 33249 km/mol per formula unit, which the error bar leaves out.

The error bars are numerical, and rounded up. They leave out the functional's own error, which is usually the larger, and all effects of temperature.

## Limits

Widths are assumed. Overtones, combinations, free carriers and the shifts that a powder's grains cause are left out.
